# Raman spectra of a single crystal: KGdAl8O14, polymorph F1

The nominal charges in KGdAl8O14 are K +1, Gd +3, Al +3 and O -2.

The state of this polymorph that was run is F1-1.

The modes are from r²SCAN+rVV10 with a Hubbard U of 3.2 eV on Gd, and the response to a field from HSE06, in our DFT code. The log of the vibrations tells of the spins and the U.

A single crystal shows a mode's Raman tensor entry by entry. With the laser polarised along i and the analyser along j, a line's area goes as the square of the entry ij, summed over a degenerate mode's partners, times (ν₀ − ν)⁴ (n + 1)/ν, as in a powder. So turning the crystal sorts the lines by symmetry. The tensors are those calculated for the Raman spectrum, in the Cartesian axes of the relaxed cell, and are printed in its log.

The largest area is that of the mode at 56 cm⁻¹ (Ag) in the geometry xz, where the squared entry is 0.0990 Å⁴/amu. With that as 100, at 532 nm and 300 K, the areas are:

| cm⁻¹ | Symmetry | xx | yy | zz | yz | xz | xy |
| --- | --- | --- | --- | --- | --- | --- | --- |
| 56.4 | Ag | 0.0 | 3.8 | 1.8 | 0.0 | 100.0 | 0.0 |
| 101.0 | Ag | 9.2 | 1.4 | 0.0 | 0.0 | 0.0 | 0.0 |
| 111.6 | Bg | 0.0 | 0.0 | 0.0 | 1.3 | 0.0 | 0.6 |
| 116.2 | Ag | 0.3 | 0.2 | 2.7 | 0.0 | 1.7 | 0.0 |
| 127.1 | Ag | 2.0 | 0.6 | 0.5 | 0.0 | 0.3 | 0.0 |
| 151.5 | Ag | 1.9 | 0.5 | 0.4 | 0.0 | 6.7 | 0.0 |
| 160.2 | Ag | 0.5 | 1.6 | 2.3 | 0.0 | 16.2 | 0.0 |
| 172.4 | Bg | 0.0 | 0.0 | 0.0 | 0.8 | 0.0 | 2.2 |
| 203.2 | Ag | 0.0 | 4.2 | 4.2 | 0.0 | 0.1 | 0.0 |
| 212.2 | Bg | 0.0 | 0.0 | 0.0 | 0.0 | 0.0 | 0.4 |
| 219.4 | Ag | 4.3 | 0.4 | 2.8 | 0.0 | 3.2 | 0.0 |
| 229.3 | Bg | 0.0 | 0.0 | 0.0 | 0.5 | 0.0 | 0.1 |
| 234.9 | Bg | 0.0 | 0.0 | 0.0 | 0.4 | 0.0 | 0.1 |
| 241.5 | Ag | 2.8 | 1.3 | 0.0 | 0.0 | 0.4 | 0.0 |
| 248.3 | Bg | 0.0 | 0.0 | 0.0 | 0.2 | 0.0 | 0.0 |
| 252.5 | Ag | 0.8 | 0.9 | 0.1 | 0.0 | 1.4 | 0.0 |
| 279.3 | Bg | 0.0 | 0.0 | 0.0 | 0.0 | 0.0 | 0.9 |
| 280.9 | Ag | 1.4 | 0.0 | 0.6 | 0.0 | 0.2 | 0.0 |
| 285.6 | Ag | 3.9 | 2.1 | 0.3 | 0.0 | 0.0 | 0.0 |
| 286.2 | Bg | 0.0 | 0.0 | 0.0 | 0.9 | 0.0 | 0.7 |
| 295.4 | Ag | 0.2 | 4.9 | 0.8 | 0.0 | 0.1 | 0.0 |
| 296.9 | Bg | 0.0 | 0.0 | 0.0 | 0.1 | 0.0 | 0.4 |
| 323.0 | Bg | 0.0 | 0.0 | 0.0 | 0.1 | 0.0 | 0.0 |
| 325.2 | Ag | 0.2 | 0.2 | 0.7 | 0.0 | 0.0 | 0.0 |
| 334.0 | Bg | 0.0 | 0.0 | 0.0 | 0.0 | 0.0 | 0.1 |
| 360.0 | Ag | 2.4 | 9.5 | 0.8 | 0.0 | 0.0 | 0.0 |
| 378.3 | Bg | 0.0 | 0.0 | 0.0 | 0.9 | 0.0 | 1.4 |
| 381.7 | Bg | 0.0 | 0.0 | 0.0 | 3.3 | 0.0 | 0.1 |
| 394.9 | Ag | 0.6 | 1.4 | 2.2 | 0.0 | 0.0 | 0.0 |
| 398.7 | Ag | 1.3 | 3.4 | 0.1 | 0.0 | 2.5 | 0.0 |
| 400.6 | Bg | 0.0 | 0.0 | 0.0 | 0.2 | 0.0 | 4.3 |
| 409.7 | Ag | 4.4 | 1.2 | 0.4 | 0.0 | 0.0 | 0.0 |
| 430.7 | Ag | 0.1 | 0.0 | 0.2 | 0.0 | 0.1 | 0.0 |
| 438.6 | Bg | 0.0 | 0.0 | 0.0 | 1.1 | 0.0 | 2.8 |
| 448.5 | Bg | 0.0 | 0.0 | 0.0 | 6.8 | 0.0 | 0.1 |
| 451.7 | Ag | 1.2 | 0.0 | 0.2 | 0.0 | 0.0 | 0.0 |
| 467.5 | Ag | 2.6 | 0.1 | 0.9 | 0.0 | 0.5 | 0.0 |
| 474.5 | Bg | 0.0 | 0.0 | 0.0 | 1.7 | 0.0 | 1.3 |
| 478.1 | Ag | 1.4 | 0.3 | 1.3 | 0.0 | 0.1 | 0.0 |
| 486.6 | Ag | 7.7 | 4.5 | 3.6 | 0.0 | 0.2 | 0.0 |
| 486.7 | Bg | 0.0 | 0.0 | 0.0 | 0.0 | 0.0 | 0.7 |
| 491.1 | Ag | 2.3 | 1.8 | 5.4 | 0.0 | 0.1 | 0.0 |
| 508.1 | Bg | 0.0 | 0.0 | 0.0 | 1.9 | 0.0 | 0.3 |
| 513.7 | Bg | 0.0 | 0.0 | 0.0 | 0.1 | 0.0 | 0.0 |
| 519.7 | Ag | 2.7 | 0.2 | 1.2 | 0.0 | 1.1 | 0.0 |
| 526.3 | Bg | 0.0 | 0.0 | 0.0 | 0.8 | 0.0 | 0.0 |
| 544.2 | Ag | 12.1 | 1.0 | 8.3 | 0.0 | 0.1 | 0.0 |
| 549.3 | Bg | 0.0 | 0.0 | 0.0 | 0.1 | 0.0 | 7.8 |
| 551.2 | Ag | 0.4 | 0.8 | 0.2 | 0.0 | 0.2 | 0.0 |
| 553.9 | Bg | 0.0 | 0.0 | 0.0 | 2.0 | 0.0 | 0.7 |
| 557.3 | Ag | 0.9 | 0.4 | 2.8 | 0.0 | 0.2 | 0.0 |
| 563.1 | Bg | 0.0 | 0.0 | 0.0 | 2.7 | 0.0 | 0.2 |
| 580.8 | Ag | 18.0 | 1.6 | 23.8 | 0.0 | 0.1 | 0.0 |
| 599.1 | Ag | 2.9 | 0.0 | 1.4 | 0.0 | 0.0 | 0.0 |
| 599.1 | Bg | 0.0 | 0.0 | 0.0 | 0.0 | 0.0 | 0.3 |
| 630.9 | Ag | 3.2 | 1.9 | 0.2 | 0.0 | 0.6 | 0.0 |
| 632.6 | Bg | 0.0 | 0.0 | 0.0 | 0.5 | 0.0 | 0.5 |
| 659.4 | Ag | 1.8 | 2.8 | 0.3 | 0.0 | 0.1 | 0.0 |
| 732.1 | Bg | 0.0 | 0.0 | 0.0 | 0.4 | 0.0 | 0.0 |
| 742.1 | Bg | 0.0 | 0.0 | 0.0 | 0.0 | 0.0 | 0.0 |
| 749.0 | Ag | 0.0 | 5.3 | 0.7 | 0.0 | 0.0 | 0.0 |
| 768.4 | Ag | 0.2 | 1.4 | 0.1 | 0.0 | 0.9 | 0.0 |
| 778.0 | Bg | 0.0 | 0.0 | 0.0 | 1.3 | 0.0 | 0.0 |
| 793.8 | Ag | 3.5 | 1.9 | 0.9 | 0.0 | 2.9 | 0.0 |
| 801.4 | Bg | 0.0 | 0.0 | 0.0 | 0.0 | 0.0 | 0.0 |
| 816.1 | Ag | 0.0 | 10.4 | 3.8 | 0.0 | 1.2 | 0.0 |
| 816.8 | Bg | 0.0 | 0.0 | 0.0 | 0.0 | 0.0 | 0.4 |
| 829.2 | Ag | 3.5 | 1.6 | 6.6 | 0.0 | 2.3 | 0.0 |
| 843.3 | Bg | 0.0 | 0.0 | 0.0 | 0.1 | 0.0 | 0.1 |
| 848.3 | Ag | 5.2 | 5.4 | 0.2 | 0.0 | 0.0 | 0.0 |
| 951.9 | Bg | 0.0 | 0.0 | 0.0 | 0.7 | 0.0 | 0.1 |
| 985.3 | Bg | 0.0 | 0.0 | 0.0 | 0.1 | 0.0 | 0.0 |

The Raman tensors are static ones, which hold for a laser well below the crystal's electronic transitions. The laser's 2.33 eV is 2.42 eV below the smallest calculated gap. A band gap doesn't give the energies of any transitions within the f shell of Gd, which can lie below it. One near the laser's energy could change the lines' strengths.

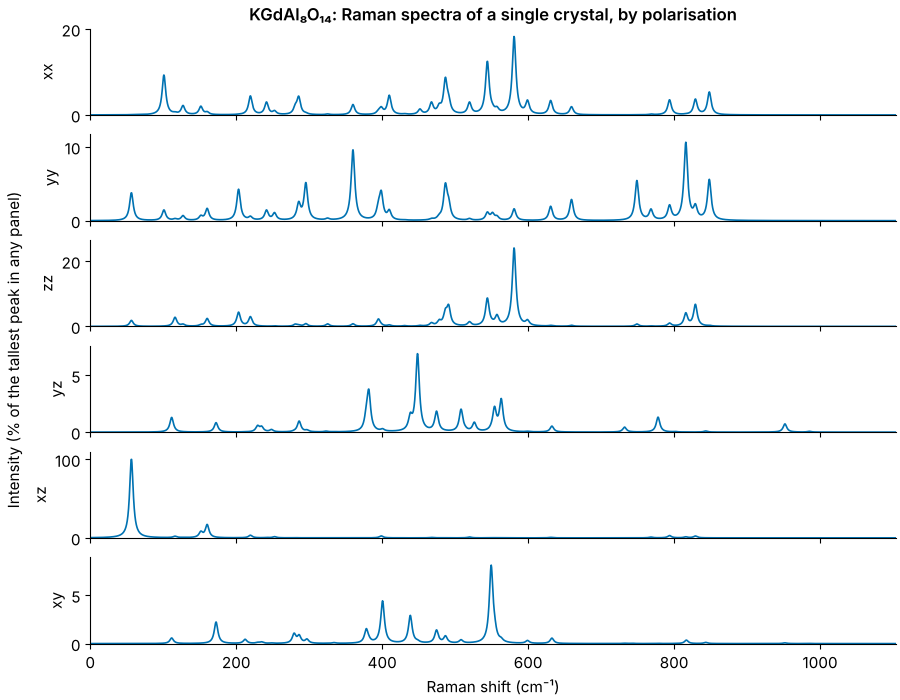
The Raman spectra of a single crystal of polymorph F1 of KGdAl8O14 at 532 nm and 300 K, with resonance left out. Each panel's two letters are the Cartesian axes along which the incoming and the scattered light are polarised, and each has its own scale. Lines are drawn 6 cm⁻¹ wide.
